# The statistical mechanics of Al5Bi2Cl21

The nominal charges in Al5Bi2Cl21 are Al +3, Bi +3 and Cl -1. This works out the orderings within each of its polymorphs, which polymorph is lowest at each temperature, and whether it would split into other compounds. These energies come from a learned interatomic potential, not from DFT, and are for static structures at zero pressure. Heights are in meV per atom above the lowest state that the search found. A structure is given by its space group, its conventional cell in Å and degrees, and one atom of each site, with its Wyckoff position and fractional coordinates. Wave vectors and meshes refer to the primitive cell that was calculated, which isn't always the one printed. An atom's neighbours are those within 1.2 times the distance of its nearest, with each distance scaled by the two atoms' covalent radii, and any within the sum of those radii.

## Exchanges

The energy in eV to exchange two atoms and relax, from the cheapest to the dearest exchange tried:
In S1, in a cell of 56 atoms: Al with Bi, 0.06 to 0.51.
In S2, in a cell of 56 atoms: Al with Bi, 0.12 to 0.25.
In S8, in a cell of 56 atoms: Al with Bi, 0.03 to 0.22.
In S74, in a cell of 56 atoms: Al with Bi, -0.02 to 0.18.
In S116, in a cell of 56 atoms: Al with Bi, -0.08 to 0.18.

## Framework F1

Framework F1 was taken from state S1. In its cell of 56 atoms, Al and Bi share sites, which gives 1001 arrangements. With the shared sites taken as alike it has space group C2/m, and 14 symmetry operations map the cell on itself. Symmetry leaves 82 distinct ones, and all were relaxed.

The lowest ordering of F1:
P1; a 10.100, b 10.735, c 13.037, α 87.6, β 89.6, γ 76.0
Al 0.284 0.974 0.305
Al 0.144 0.327 0.831
Al 0.554 0.821 0.737
Al 0.475 0.197 0.279
Al 0.735 0.048 0.690
Al 0.109 0.507 0.604
Al 0.695 0.230 0.468
Al 0.587 0.638 0.959
Al 0.963 0.098 0.866
Al 0.883 0.454 0.424
Bi 0.842 0.638 0.169
Bi 0.050 0.904 0.110
Bi 0.382 0.400 0.034
Bi 0.310 0.759 0.542
Cl 0.909 0.395 0.255
Cl 0.939 0.142 0.040
Cl 0.246 0.195 0.276
Cl 0.706 0.182 0.296
Cl 0.634 0.415 0.993
Cl 0.118 0.377 0.000
Cl 0.171 0.291 0.657
Cl 0.255 0.007 0.481
Cl 0.509 0.038 0.697
Cl 0.965 0.047 0.695
Cl 0.922 0.237 0.470
Cl 0.467 0.234 0.453
Cl 0.502 0.161 0.104
Cl 0.539 0.855 0.912
Cl 0.790 0.893 0.144
Cl 0.301 0.946 0.129
Cl 0.189 0.108 0.866
Cl 0.733 0.100 0.860
Cl 0.755 0.013 0.516
Cl 0.818 0.669 0.372
Cl 0.052 0.726 0.564
Cl 0.572 0.765 0.566
Cl 0.512 0.976 0.312
Cl 0.051 0.987 0.300
Cl 0.030 0.880 0.905
Cl 0.088 0.543 0.778
Cl 0.356 0.647 0.959
Cl 0.819 0.623 0.962
Cl 0.781 0.830 0.731
Cl 0.321 0.833 0.733
Cl 0.338 0.754 0.333
Cl 0.418 0.414 0.244
Cl 0.654 0.450 0.432
Cl 0.113 0.452 0.434
Cl 0.108 0.641 0.161
Cl 0.571 0.675 0.132
Cl 0.605 0.605 0.784
Cl 0.669 0.264 0.641
Cl 0.917 0.316 0.826
Cl 0.377 0.318 0.844
Cl 0.338 0.506 0.600
Cl 0.879 0.508 0.594
Al has 6 Cl at 2.28–2.35 Å; Bi has 6 Cl at 2.65–2.79 Å.
Volume 24.46 Å³/atom. Energy 0.0 meV/atom.

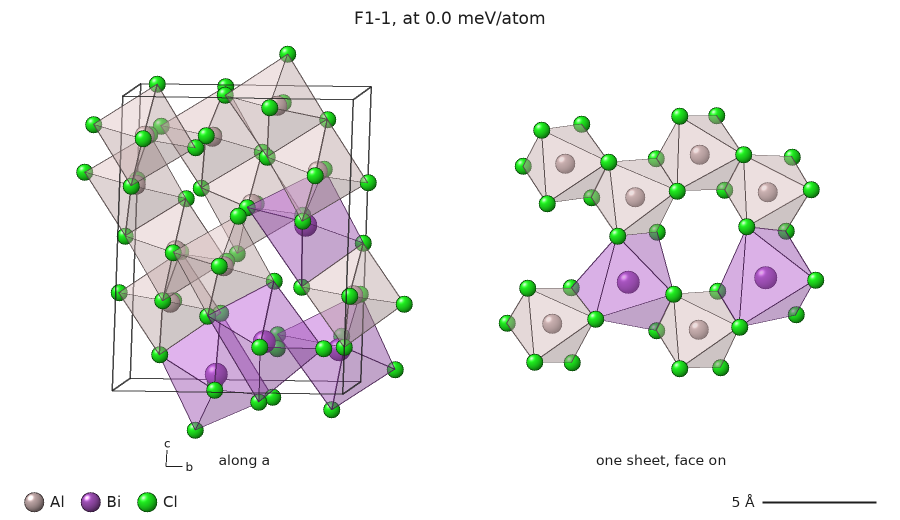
F1-1, at 0.0 meV/atom, seen along a (left) and as one sheet, face on (right), with its conventional cell outlined. Polyhedra are drawn round Al and Bi.

The special quasirandom structure of F1, relaxed:
P-1; a 10.091, b 10.660, c 13.032, α 88.4, β 88.7, γ 77.7
Al 2i 0.884 0.970 0.414
Al 2i 0.285 0.447 0.326
Al 2i 0.157 0.852 0.809
Al 2i 0.469 0.679 0.278
Al 2i 0.308 0.260 0.545
Bi 2i 0.955 0.607 0.874
Bi 2i 0.401 0.859 0.021
Cl 2i 0.600 0.107 0.775
Cl 2i 0.667 0.770 0.630
Cl 2i 0.927 0.856 0.811
Cl 2i 0.385 0.851 0.813
Cl 2i 0.344 0.041 0.575
Cl 2i 0.886 0.030 0.583
Cl 2i 0.897 0.932 0.238
Cl 2i 0.956 0.643 0.085
Cl 2i 0.242 0.665 0.288
Cl 2i 0.696 0.688 0.284
Cl 2i 0.660 0.887 0.999
Cl 2i 0.135 0.885 0.985
Cl 2i 0.176 0.815 0.634
Cl 2i 0.253 0.477 0.501
Cl 2i 0.491 0.537 0.671
Cl 2i 0.948 0.546 0.679
Cl 2i 0.920 0.752 0.450
Cl 2i 0.462 0.744 0.446
Cl 2i 0.499 0.619 0.109
Cl 2i 0.790 0.369 0.160
Cl 2i 0.311 0.393 0.155
Al has 6 Cl at 2.30–2.34 Å; Bi has 6 Cl at 2.64–2.79 Å.
Volume 24.45 Å³/atom. Energy +1.7 meV/atom.

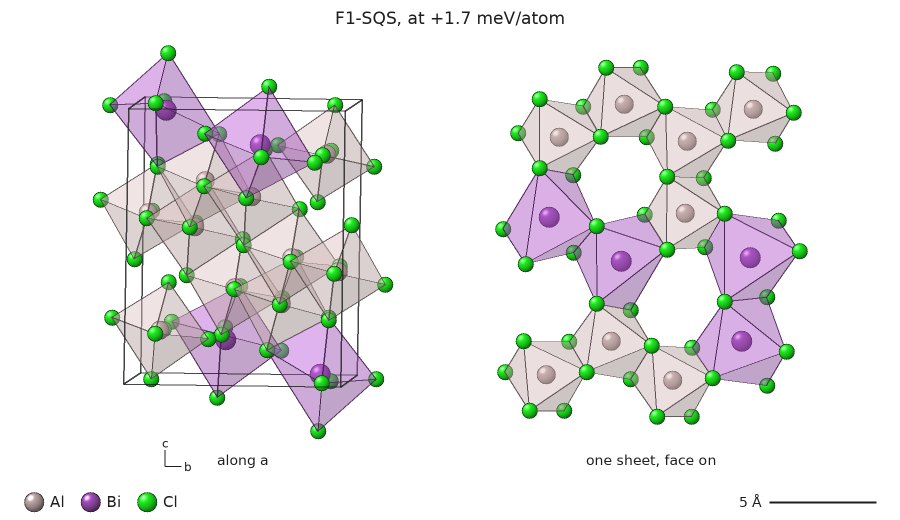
F1-SQS, at +1.7 meV/atom, seen along a (left) and as one sheet, face on (right), with its conventional cell outlined. Polyhedra are drawn round Al and Bi.

## Framework F2

Framework F2 was taken from state S2. In its cell of 56 atoms, Al and Bi share sites, which gives 1001 arrangements. With the shared sites taken as alike it has space group P-1, and 14 symmetry operations map the cell on itself. Symmetry leaves 82 distinct ones, and all were relaxed.

At 300 K, kT = 0.02585 eV. For F2, the 10 largest terms g exp(−ΔE/kT), with ΔE in eV for the cell of 56 atoms above its lowest ordering, and g the number of arrangements that an ordering stands for:
7 × exp(−0.0000/0.02585) = 7
7 × exp(−0.0222/0.02585) = 2.969
7 × exp(−0.0410/0.02585) = 1.431
7 × exp(−0.0586/0.02585) = 0.7262
14 × exp(−0.1057/0.02585) = 0.2349
14 × exp(−0.1178/0.02585) = 0.1468
14 × exp(−0.1285/0.02585) = 0.09707
14 × exp(−0.1349/0.02585) = 0.07583
14 × exp(−0.1362/0.02585) = 0.07199
14 × exp(−0.1390/0.02585) = 0.0646
The other 72 orderings add 0.4361.
Z = 13.25, so F = −kT ln Z = -0.0668 eV for the cell, or -1.19 meV/atom. The mean ΔE is 0.0243 eV, so S = ln Z + ⟨ΔE⟩/kT = 2.584 + 0.939 = 3.524 k for the cell, against ln 1001 = 6.909 k for a random arrangement.

At 900 K, kT = 0.07756 eV. For F2, the 10 largest terms g exp(−ΔE/kT), with ΔE in eV for the cell of 56 atoms above its lowest ordering, and g the number of arrangements that an ordering stands for:
7 × exp(−0.0000/0.07756) = 7
7 × exp(−0.0222/0.07756) = 5.259
7 × exp(−0.0410/0.07756) = 4.123
14 × exp(−0.1057/0.07756) = 3.584
7 × exp(−0.0586/0.07756) = 3.289
14 × exp(−0.1178/0.07756) = 3.064
14 × exp(−0.1285/0.07756) = 2.67
14 × exp(−0.1349/0.07756) = 2.459
14 × exp(−0.1362/0.07756) = 2.416
14 × exp(−0.1390/0.07756) = 2.331
The other 72 orderings add 43.77.
Z = 79.96, so F = −kT ln Z = -0.3398 eV for the cell, or -6.07 meV/atom. The mean ΔE is 0.1437 eV, so S = ln Z + ⟨ΔE⟩/kT = 4.382 + 1.853 = 6.235 k for the cell, against ln 1001 = 6.909 k for a random arrangement.

For F2 against temperature: the mean energy and the free energy of the arrangements (meV/atom above the lowest state, without vibrations), their entropy and heat capacity (k per atom), the lowest ordering's share, and the Warren–Cowley parameters of nearest shared sites (Al-Bi), which are negative where unlike neighbours are commoner than by chance. Where the atoms' sizes differ much, that shell can miss the longer bonds, and since the parameters are normalised by the overall composition they can then pass their usual bounds. An ordering's symmetry copies count as arrangements here. A random arrangement's entropy is 0.123 k per atom.
100 K: E +0.1, F -0.3, S 0.040, C 0.011, lowest 92%, α 0.31
200 K: E +0.2, F -0.7, S 0.051, C 0.021, lowest 71%, α 0.31
300 K: E +0.5, F -1.1, S 0.063, C 0.042, lowest 53%, α 0.27
450 K: E +1.1, F -2.1, S 0.084, C 0.055, lowest 32%, α 0.16
600 K: E +1.8, F -3.3, S 0.098, C 0.044, lowest 19%, α 0.08
750 K: E +2.3, F -4.6, S 0.107, C 0.031, lowest 12%, α 0.03
900 K: E +2.6, F -6.0, S 0.111, C 0.022, lowest 8.8%, α 0.00
1050 K: E +2.9, F -7.5, S 0.114, C 0.017, lowest 6.6%, α -0.02
1200 K: E +3.0, F -9.0, S 0.116, C 0.013, lowest 5.3%, α -0.04
1500 K: E +3.3, F -12.0, S 0.119, C 0.009, lowest 3.8%, α -0.05
1800 K: E +3.5, F -15.1, S 0.120, C 0.006, lowest 3.0%, α -0.06

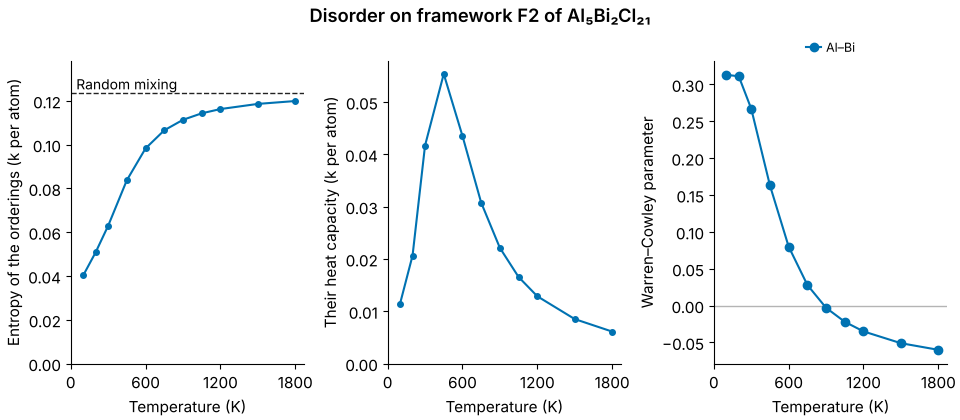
The orderings of framework F2 in equilibrium, without vibrations. Their entropy is 0.063 k per atom at 300 K and 0.111 at 900 K, against 0.123 for random mixing. A negative Warren–Cowley parameter means that unlike neighbours are commoner than by chance.

The lowest ordering of F2:
P-1; a 10.390, b 10.670, c 12.956, α 98.6, β 97.5, γ 100.5
Al 2i 0.812 0.107 0.807
Al 2i 0.483 0.111 0.807
Al 2i 0.381 0.369 0.936
Al 2i 0.049 0.368 0.936
Al 2i 0.734 0.161 0.323
Bi 2i 0.103 0.192 0.343
Bi 2i 0.676 0.470 0.471
Cl 2i 0.896 0.038 0.376
Cl 2i 0.230 0.493 0.886
Cl 2i 0.014 0.748 0.234
Cl 2i 0.654 0.747 0.234
Cl 2i 0.470 0.336 0.525
Cl 2i 0.663 0.238 0.761
Cl 2i 0.916 0.513 0.896
Cl 2i 0.576 0.004 0.365
Cl 2i 0.236 0.999 0.368
Cl 2i 0.555 0.513 0.895
Cl 2i 0.097 0.696 0.724
Cl 2i 0.486 0.774 0.023
Cl 2i 0.129 0.304 0.541
Cl 2i 0.784 0.268 0.499
Cl 2i 0.124 0.772 0.023
Cl 2i 0.632 0.986 0.858
Cl 2i 0.799 0.755 0.014
Cl 2i 0.059 0.034 0.146
Cl 2i 0.743 0.554 0.670
Cl 2i 0.408 0.712 0.721
Cl 2i 0.690 0.037 0.156
Al has 6 Cl at 2.26–2.40 Å; Bi has 6 Cl at 2.56–2.93 Å.
Volume 24.61 Å³/atom. Energy 0.0 meV/atom.

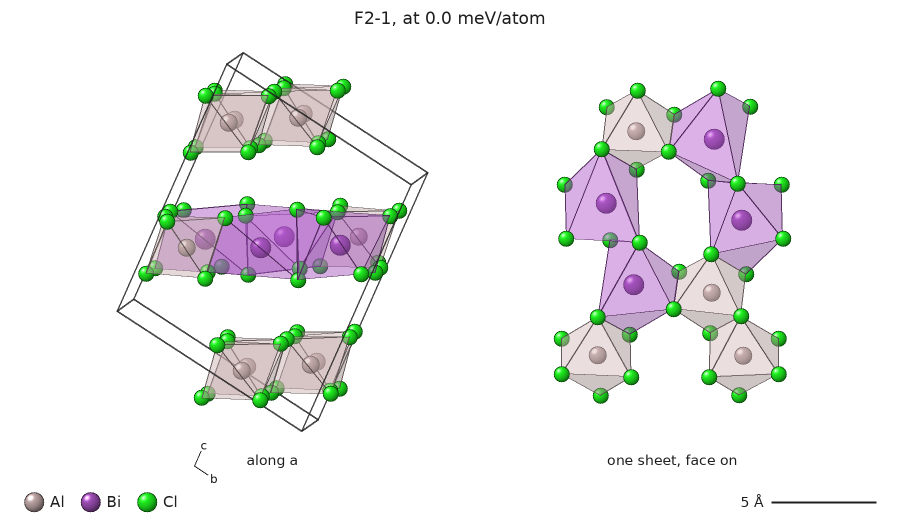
F2-1, at 0.0 meV/atom, seen along a (left) and as one sheet, face on (right), with its conventional cell outlined. Polyhedra are drawn round Al and Bi.

The special quasirandom structure of F2, relaxed:
P1; a 10.676, b 11.128, c 12.368, α 104.4, β 97.8, γ 99.4
Al 0.469 0.112 0.800
Al 0.382 0.379 0.942
Al 0.062 0.366 0.931
Al 0.602 0.655 0.079
Al 0.523 0.932 0.219
Al 0.203 0.944 0.222
Al 0.764 0.196 0.348
Al 0.093 0.208 0.351
Al 0.654 0.457 0.480
Al 0.334 0.471 0.484
Bi 0.806 0.084 0.781
Bi 0.950 0.655 0.069
Bi 0.267 0.787 0.647
Bi 0.889 0.756 0.636
Cl 0.922 0.092 0.406
Cl 0.084 0.892 0.567
Cl 0.231 0.490 0.887
Cl 0.041 0.814 0.275
Cl 0.647 0.791 0.260
Cl 0.020 0.230 0.749
Cl 0.477 0.341 0.523
Cl 0.641 0.238 0.755
Cl 0.919 0.477 0.867
Cl 0.602 0.066 0.399
Cl 0.232 0.082 0.400
Cl 0.542 0.516 0.899
Cl 0.088 0.653 0.718
Cl 0.341 0.247 0.758
Cl 0.466 0.790 0.040
Cl 0.160 0.348 0.529
Cl 0.796 0.333 0.528
Cl 0.152 0.817 0.038
Cl 0.605 0.987 0.860
Cl 0.757 0.773 0.013
Cl 0.062 0.069 0.172
Cl 0.706 0.580 0.668
Cl 0.393 0.591 0.668
Cl 0.693 0.055 0.170
Cl 0.213 0.260 0.993
Cl 0.380 0.056 0.173
Cl 0.626 0.323 0.299
Cl 0.303 0.981 0.842
Cl 0.937 0.921 0.849
Cl 0.255 0.340 0.302
Cl 0.747 0.539 0.137
Cl 0.934 0.310 0.292
Cl 0.213 0.614 0.440
Cl 0.900 0.236 0.985
Cl 0.514 0.247 0.985
Cl 0.818 0.588 0.432
Cl 0.351 0.832 0.283
Cl 0.509 0.574 0.426
Cl 0.734 0.895 0.571
Cl 0.440 0.518 0.123
Cl 0.097 0.498 0.117
Cl 0.431 0.991 0.614
Al has 6 Cl at 2.27–2.35 Å; Bi has 6 Cl at 2.62–2.83 Å.
Volume 24.64 Å³/atom. Energy +3.6 meV/atom.

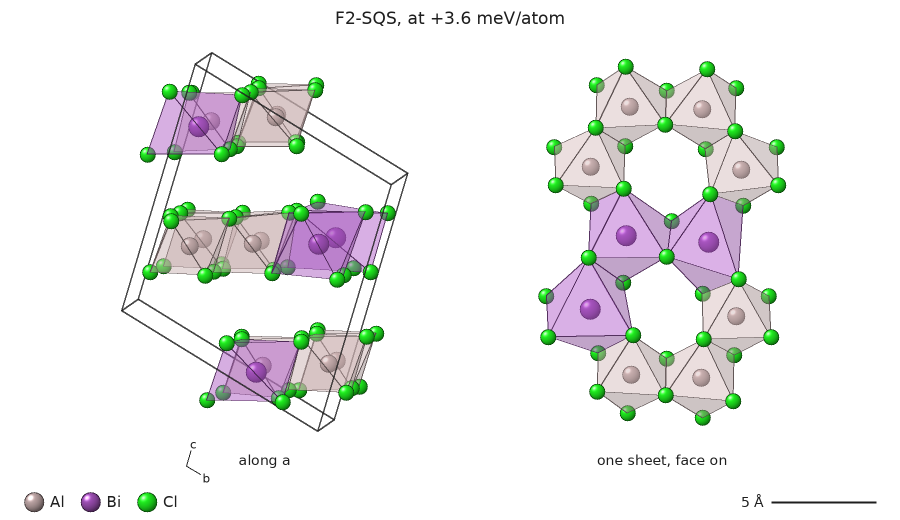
F2-SQS, at +3.6 meV/atom, seen along a (left) and as one sheet, face on (right), with its conventional cell outlined. Polyhedra are drawn round Al and Bi.

## Framework F3

Framework F3 was taken from state S116. In its cell of 56 atoms, Al and Bi share sites, which gives 1001 arrangements. With the shared sites taken as alike it has space group C2/m, and 28 symmetry operations map the cell on itself. Symmetry leaves 47 distinct ones, and all were relaxed.

At 300 K, kT = 0.02585 eV. For F3, the 10 largest terms g exp(−ΔE/kT), with ΔE in eV for the cell of 56 atoms above its lowest ordering, and g the number of arrangements that an ordering stands for:
14 × exp(−0.0000/0.02585) = 14
14 × exp(−0.0307/0.02585) = 4.262
7 × exp(−0.0761/0.02585) = 0.3686
14 × exp(−0.1179/0.02585) = 0.1462
28 × exp(−0.1427/0.02585) = 0.112
28 × exp(−0.1513/0.02585) = 0.08039
7 × exp(−0.1241/0.02585) = 0.05759
28 × exp(−0.1687/0.02585) = 0.04108
28 × exp(−0.1706/0.02585) = 0.03808
28 × exp(−0.1836/0.02585) = 0.02309
The other 37 orderings add 0.1447.
Z = 19.27, so F = −kT ln Z = -0.0765 eV for the cell, or -1.37 meV/atom. The mean ΔE is 0.0134 eV, so S = ln Z + ⟨ΔE⟩/kT = 2.959 + 0.518 = 3.477 k for the cell, against ln 1001 = 6.909 k for a random arrangement.

At 900 K, kT = 0.07756 eV. For F3, the 10 largest terms g exp(−ΔE/kT), with ΔE in eV for the cell of 56 atoms above its lowest ordering, and g the number of arrangements that an ordering stands for:
14 × exp(−0.0000/0.07756) = 14
14 × exp(−0.0307/0.07756) = 9.418
28 × exp(−0.1427/0.07756) = 4.445
28 × exp(−0.1513/0.07756) = 3.98
28 × exp(−0.1687/0.07756) = 3.182
28 × exp(−0.1706/0.07756) = 3.102
14 × exp(−0.1179/0.07756) = 3.06
28 × exp(−0.1836/0.07756) = 2.626
7 × exp(−0.0761/0.07756) = 2.624
28 × exp(−0.1911/0.07756) = 2.383
The other 37 orderings add 31.83.
Z = 80.65, so F = −kT ln Z = -0.3405 eV for the cell, or -6.08 meV/atom. The mean ΔE is 0.1394 eV, so S = ln Z + ⟨ΔE⟩/kT = 4.390 + 1.798 = 6.188 k for the cell, against ln 1001 = 6.909 k for a random arrangement.

For F3 against temperature: the mean energy and the free energy of the arrangements (meV/atom above the lowest state, without vibrations), their entropy and heat capacity (k per atom), the lowest ordering's share, and the Warren–Cowley parameters of nearest shared sites (Al-Bi), which are negative where unlike neighbours are commoner than by chance. Where the atoms' sizes differ much, that shell can miss the longer bonds, and since the parameters are normalised by the overall composition they can then pass their usual bounds. An ordering's symmetry copies count as arrangements here. A random arrangement's entropy is 0.123 k per atom.
100 K: E +1.0, F +0.6, S 0.049, C 0.006, lowest 97%, α 0.29
200 K: E +1.1, F +0.2, S 0.055, C 0.011, lowest 85%, α 0.27
300 K: E +1.3, F -0.3, S 0.062, C 0.026, lowest 73%, α 0.24
450 K: E +1.8, F -1.2, S 0.079, C 0.054, lowest 53%, α 0.17
600 K: E +2.5, F -2.4, S 0.094, C 0.052, lowest 35%, α 0.09
750 K: E +3.1, F -3.7, S 0.105, C 0.038, lowest 24%, α 0.04
900 K: E +3.5, F -5.0, S 0.111, C 0.027, lowest 17%, α 0.00
1050 K: E +3.8, F -6.5, S 0.114, C 0.019, lowest 13%, α -0.02
1200 K: E +4.0, F -8.0, S 0.116, C 0.014, lowest 11%, α -0.03
1500 K: E +4.3, F -11.0, S 0.119, C 0.009, lowest 7.5%, α -0.05
1800 K: E +4.5, F -14.1, S 0.120, C 0.006, lowest 5.9%, α -0.06

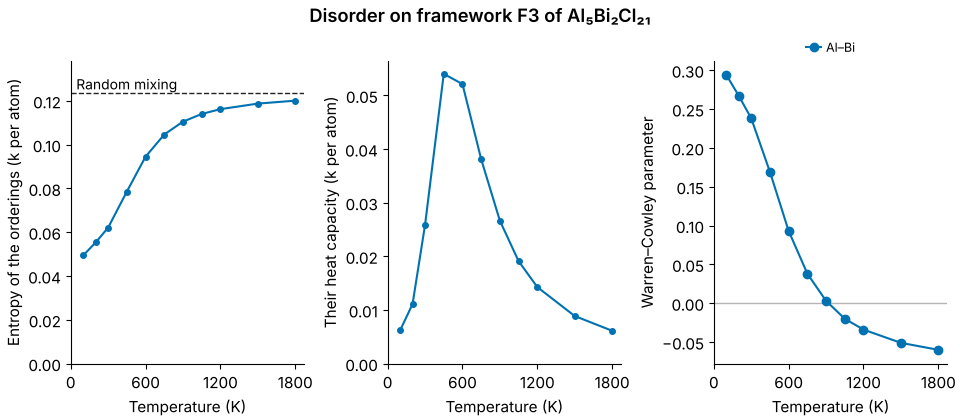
The orderings of framework F3 in equilibrium, without vibrations. Their entropy is 0.062 k per atom at 300 K and 0.111 at 900 K, against 0.123 for random mixing. A negative Warren–Cowley parameter means that unlike neighbours are commoner than by chance.

The lowest ordering of F3:
P-1; a 10.540, b 11.755, c 13.726, α 69.8, β 67.8, γ 63.5
Al 2i 0.486 0.393 0.805
Al 2i 0.269 0.656 0.663
Al 2i 0.051 0.133 0.935
Al 2i 0.814 0.391 0.798
Al 2i 0.620 0.868 0.065
Bi 2i 0.323 0.974 0.510
Bi 2i 0.925 0.681 0.631
Cl 2i 0.422 0.253 0.763
Cl 2i 0.324 0.804 0.703
Cl 2i 0.020 0.790 0.713
Cl 2i 0.248 0.541 0.840
Cl 2i 0.509 0.513 0.631
Cl 2i 0.731 0.259 0.765
Cl 2i 0.990 0.990 0.893
Cl 2i 0.868 0.546 0.830
Cl 2i 0.567 0.516 0.851
Cl 2i 0.809 0.277 0.974
Cl 2i 0.058 0.254 0.762
Cl 2i 0.301 0.010 0.885
Cl 2i 0.298 0.761 0.487
Cl 2i 0.151 0.511 0.381
Cl 2i 0.796 0.483 0.378
Cl 2i 0.044 0.117 0.559
Cl 2i 0.341 0.139 0.311
Cl 2i 0.628 0.862 0.430
Cl 2i 0.562 0.725 0.021
Cl 2i 0.130 0.256 0.984
Cl 2i 0.374 0.008 0.106
Al has 6 Cl at 2.28–2.35 Å; Bi has 6 Cl at 2.60–2.89 Å.
Volume 24.60 Å³/atom. Energy +1.0 meV/atom.

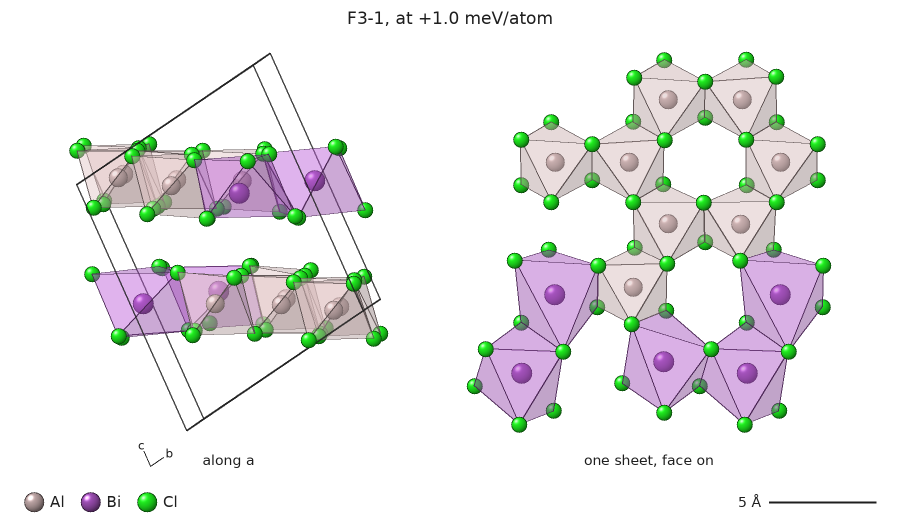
F3-1, at +1.0 meV/atom, seen along a (left) and as one sheet, face on (right), with its conventional cell outlined. Polyhedra are drawn round Al and Bi.

The special quasirandom structure of F3, relaxed:
P1; a 10.636, b 11.914, c 13.727, α 68.3, β 67.4, γ 63.7
Al 0.848 0.462 0.022
Al 0.412 0.201 0.152
Al 0.174 0.463 0.017
Al 0.981 0.941 0.277
Al 0.737 0.203 0.152
Al 0.034 0.093 0.706
Al 0.304 0.937 0.281
Al 0.121 0.364 0.569
Al 0.434 0.388 0.558
Al 0.519 0.662 0.420
Bi 0.620 0.762 0.864
Bi 0.685 0.094 0.704
Bi 0.250 0.772 0.857
Bi 0.870 0.654 0.425
Cl 0.776 0.333 0.979
Cl 0.672 0.935 0.909
Cl 0.333 0.897 0.933
Cl 0.611 0.605 0.065
Cl 0.884 0.576 0.842
Cl 0.092 0.333 0.983
Cl 0.066 0.222 0.530
Cl 0.954 0.821 0.453
Cl 0.581 0.785 0.478
Cl 0.881 0.491 0.623
Cl 0.140 0.481 0.389
Cl 0.370 0.252 0.517
Cl 0.353 0.063 0.107
Cl 0.226 0.609 0.056
Cl 0.927 0.581 0.071
Cl 0.172 0.339 0.193
Cl 0.418 0.330 0.978
Cl 0.660 0.084 0.101
Cl 0.639 0.912 0.658
Cl 0.486 0.534 0.595
Cl 0.186 0.499 0.610
Cl 0.414 0.273 0.739
Cl 0.676 0.259 0.508
Cl 0.972 0.969 0.647
Cl 0.928 0.805 0.225
Cl 0.798 0.339 0.197
Cl 0.490 0.318 0.204
Cl 0.737 0.070 0.324
Cl 0.981 0.072 0.106
Cl 0.226 0.823 0.224
Cl 0.201 0.573 0.839
Cl 0.100 0.231 0.744
Cl 0.789 0.226 0.752
Cl 0.992 0.977 0.883
Cl 0.272 0.955 0.664
Cl 0.528 0.629 0.797
Cl 0.454 0.522 0.383
Cl 0.372 0.069 0.325
Cl 0.060 0.064 0.324
Cl 0.282 0.806 0.455
Cl 0.539 0.790 0.245
Cl 0.761 0.534 0.365
Al has 6 Cl at 2.28–2.36 Å; Bi has 6 Cl at 2.65–2.75 Å.
Volume 24.95 Å³/atom. Energy +4.9 meV/atom.

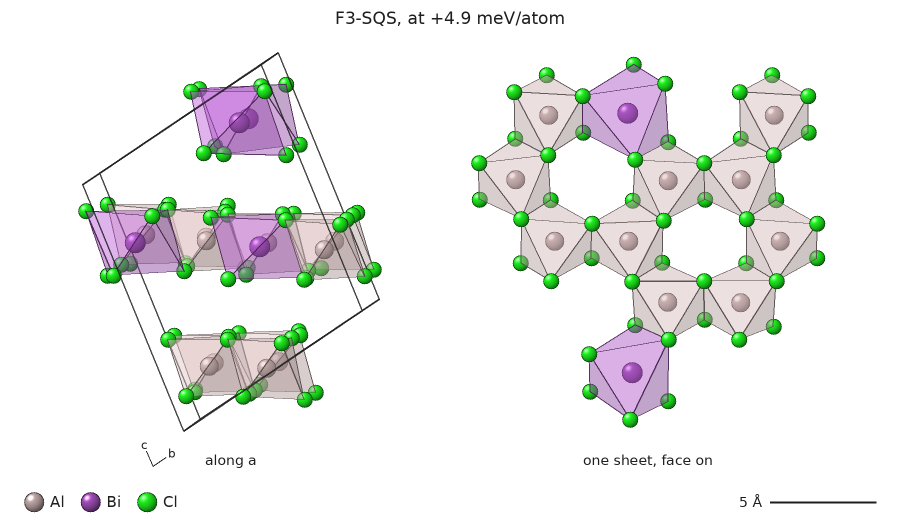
F3-SQS, at +4.9 meV/atom, seen along a (left) and as one sheet, face on (right), with its conventional cell outlined. Polyhedra are drawn round Al and Bi.

## Competing phases

32 phases of these elements were relaxed in the same potential. They are known or predicted structures, some with an element swapped. The lowest mixture of them with the composition Al5Bi2Cl21, by shares of the atoms, with formation energies in eV per atom:
0.4286 of AlCl3 (C2/m), -1.7221
0.5714 of AlBiCl6 (P-1), -1.3062
The mixture's formation energy is -1.4844 and that of the lowest state of Al5Bi2Cl21 is -1.4612 eV per atom, so the crystal lies 23.3 meV/atom above the mixture at 0 K, without zero-point energy. At 0 K in this potential, Al5Bi2Cl21 is unstable against decomposition into AlCl3 and AlBiCl6. A competing phase that the list lacks would raise that height.

Other phases, with the space group that each started in, its formation energy in eV per atom and its height in meV per atom above that mixture's plane, which isn't unique, as the mixture has fewer phases than elements:
Al3Bi5Cl12 (R-3c) -1.241, 0
BiCl3 (Pnma) -0.890, 0
AlBiCl6 (P21/c) -1.305, +1
Bi6Cl7 (Pnnm) -0.649, +32
BiCl3 (R-3) -0.853, +37
BiCl3 (C2/m) -0.849, +41
BiCl (C2/m) -0.600, +43
AlCl3 (P-1) -1.671, +52
BiCl (C2/m) -0.590, +53
AlCl3 (P21/c) -1.668, +55
Bi7Cl2 (P21/m) -0.263, +106
Bi9Cl2 (P21/m) -0.218, +111
Bi (R-3m) 0.000, +149
Bi (P21/m) 0.038, +188
Bi (R-3m) 0.043, +192
AlCl4 (C2/m) -1.358, +248
BiCl4 (C2/m) -0.686, +253
BiCl5 (Pm) -0.543, +430
Cl2 (Cmce) 0.000, +1137
Cl2 (P42/ncm) 0.080, +1217
Al (Fm-3m) 0.000, +3477
Al (P63/mmc) 0.014, +3491
Al (P63/mmc) 0.035, +3512
Al (Im-3m) 0.105, +3582

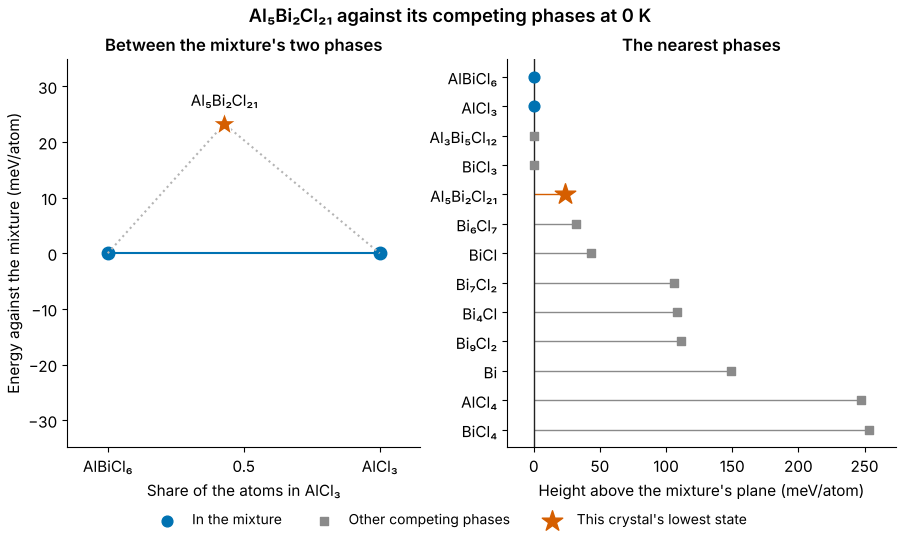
At 0 K the lowest state of Al5Bi2Cl21 lies 23.3 meV/atom above the lowest mixture of the competing phases that were tried, which by shares of the atoms is 57% AlBiCl6 and 43% AlCl3. On the right, the lowest form of each nearby phase is set against a plane through the mixture's energies. With fewer phases than elements that plane isn't unique, so the other phases' heights depend on its choice.

## The polymorphs against temperature

A polymorph is one ordered structure, or one framework with all its orderings, and states of nearly the same structure count as one. Its free energy is its static energy, with the free energy of its own orderings if it has any, plus harmonic vibrations, which for a framework are interpolated between those of up to three orderings. The symmetry copies of a framework's lowest ordering don't count as entropy in it. Polymorphs don't mix: at each temperature the crystal takes the one of lowest free energy. The harmonic estimate flatters floppy frameworks, above all when hot, and knows nothing of melting. Orderings are worked out for only a few frameworks at most, so any other polymorph has no entropy of mixing, and its free energy is an upper bound.

The polymorphs in order of free energy at 300 K, with the space group (at a tolerance of its own, so it can differ from the other tables') and the volume in Å³/atom of the lowest state, and the energy in meV per atom above the products: static, and then the free energy at 100, 300, 600 and 900 K:
F1, P1, 24.46: +23.3; +24.1, +26.7, +57.4, +158.9 (orderings of one framework)
F2, P-1, 24.61: +23.3; +24.3, +27.0, +58.0, +158.6 (orderings of one framework)
S477, P1, 28.21: +35.7; +33.2, +27.2, +47.2, +137.6 (soft modes, so its free energy is rough)
S504, P1, 28.63: +40.0; +36.1, +27.9, +44.3, +131.2 (soft modes, so its free energy is rough)
F3, P-1, 24.60: +24.3; +25.1, +27.9, +59.2, +159.7 (orderings of one framework)
S503, P1, 28.71: +39.9; +36.3, +28.0, +44.5, +131.5 (soft modes, so its free energy is rough)
S515, P1, 29.40: +41.3; +37.3, +28.1, +43.2, +128.8 (soft modes, so its free energy is rough)
S496, P1, 27.91: +38.3; +35.5, +29.0, +48.2, +137.8 (soft modes, so its free energy is rough)
S499, P1, 28.68: +38.6; +35.7, +29.3, +48.6, +138.3 (soft modes, so its free energy is rough)
S513, P1, 28.48: +41.2; +37.6, +29.7, +46.8, +134.3 (soft modes, so its free energy is rough)
S536, P1, 28.37: +43.3; +39.2, +30.3, +45.8, +131.7 (soft modes, so its free energy is rough)
S588, P1, 30.16: +46.0; +41.1, +30.3, +43.1, +126.3 (soft modes, so its free energy is rough)
S555, P1, 29.62: +44.4; +40.2, +30.9, +45.8, +131.2 (soft modes, so its free energy is rough)
S540, P1, 30.03: +43.7; +39.8, +30.9, +46.6, +132.8 (soft modes, so its free energy is rough)
S550, P1, 29.10: +44.0; +40.0, +31.0, +46.4, +132.2 (soft modes, so its free energy is rough)
S530, P1, 30.58: +43.1; +39.4, +31.0, +47.3, +134.1 (soft modes, so its free energy is rough)
S570, P1, 30.75: +45.2; +41.0, +31.3, +45.8, +130.7 (soft modes, so its free energy is rough)
S584, P1, 30.72: +45.9; +41.5, +31.8, +46.1, +130.8 (soft modes, so its free energy is rough)
S611, P1, 31.41: +46.8; +42.2, +31.9, +45.3, +129.3 (soft modes, so its free energy is rough)
S642, P1, 30.10: +47.7; +43.0, +32.2, +45.0, +128.2 (soft modes, so its free energy is rough)
S465, P1, 26.04: +33.1; +32.9, +33.5, +63.2, +163.2
S712, P1, 29.62: +49.9; +45.1, +34.5, +47.5, +131.0 (soft modes, so its free energy is rough)
S721, P1, 30.43: +50.1; +45.4, +34.5, +47.3, +130.5 (soft modes, so its free energy is rough)
S456, P1, 24.95: +32.3; +32.7, +34.6, +66.3, +168.2
S775, P1, 30.35: +51.5; +46.4, +35.0, +46.8, +129.2 (soft modes, so its free energy is rough)
S757, P1, 30.21: +51.0; +46.1, +35.0, +47.4, +130.2 (soft modes, so its free energy is rough)
S467, P1, 25.37: +33.2; +33.3, +35.0, +66.4, +168.0
S474, P1, 25.76: +34.2; +34.2, +35.2, +65.5, +166.1
S761, P1, 29.83: +51.1; +46.3, +35.3, +47.9, +130.9 (soft modes, so its free energy is rough)
S457, P1, 25.35: +32.4; +33.2, +35.7, +68.2, +171.1
S458, P1, 25.35: +32.5; +33.3, +35.8, +68.5, +171.4
S627, P1, 27.35: +47.3; +43.9, +36.6, +54.5, +142.8 (soft modes, so its free energy is rough)
S875, P1, 31.28: +53.6; +48.4, +36.9, +48.6, +130.8 (soft modes, so its free energy is rough)
S471, P1, 24.79: +34.0; +34.9, +38.1, +71.7, +175.4
S472, P1, 25.32: +34.0; +35.0, +38.5, +72.4, +176.6 (vibrations borrowed from the most alike state)
S931, P1, 29.93: +55.0; +49.8, +38.6, +50.5, +133.0 (soft modes, so its free energy is rough)

Would Al5Bi2Cl21 split into other compounds? At each temperature in K, its lowest polymorph, that polymorph's free energy in meV per atom above the products', so that it splits where this is positive, and the reaction:
0 (static): S1, +23.3; Al5Bi2Cl21 → 3 AlCl3 + 2 AlBiCl6
100: F1, +24.1; Al5Bi2Cl21 → 3 AlCl3 + 2 AlBiCl6
200: F1, +25.6; Al5Bi2Cl21 → 3 AlCl3 + 2 AlBiCl6
300: F1, +26.7; Al5Bi2Cl21 → 3 AlCl3 + 2 AlBiCl6
450: S515, +25.4; 2 Al5Bi2Cl21 → 4 AlBiCl6 + 3 Al2Cl6 (gas)
600: S588, +43.1; 2 Al5Bi2Cl21 → 4 BiCl3 + 5 Al2Cl6 (gas)
750: S588, +82.4; 2 Al5Bi2Cl21 → 5 Al2Cl6 (gas) + 4 BiCl3 (gas)
900: S588, +126.3; Al5Bi2Cl21 → 5 AlCl3 (gas) + 2 BiCl3 (gas)

In this potential, at 100, 200 and 300 K Al5Bi2Cl21 is unstable, and would split into AlBiCl6 and AlCl3; at 450 K it is unstable, and would split into AlBiCl6 and Al2Cl6 gas; at 600 K it is unstable, and would split into BiCl3 and Al2Cl6 gas; at 750 K it is unstable, and would split into Al2Cl6 gas and BiCl3 gas; at 900 K it is unstable, and would split into AlCl3 gas and BiCl3 gas. The products are the lowest mixture of the competing phases at each temperature, as ordered harmonic solids or ideal gases at 1 bar. There are no liquids, so a temperature at which a gas appears is rough. They form no solid solutions, which flatters a hot crystal. Nothing here says how fast it would split. Among the products at 0 K, AlBiCl6 came from a known structure with an element swapped. AlBiCl6 had over 1% of imaginary modes in a small supercell, which were counted as real, so the products' free energy is rough.

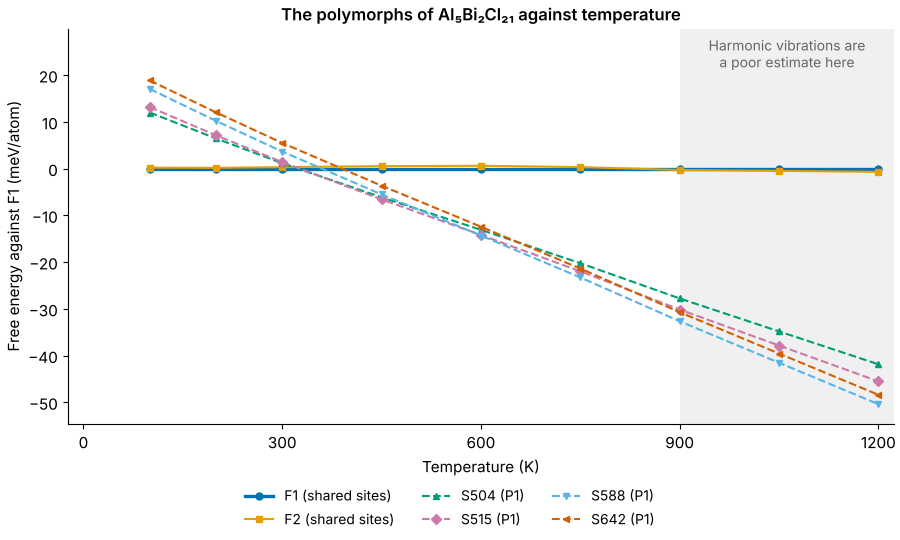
The free energies of the 6 polymorphs that come nearest to the lowest at some temperature up to 900 K, each with harmonic vibrations and any orderings of its own. The lowest is F1 from 100 to 300 K, S515 at 450 K and S588 from 600 to 900 K. The next is F2 at 300 K, 0.3 meV/atom higher, and S642 at 900 K, 1.9 meV/atom higher. Dashed lines are rough: S504, S515, S588 and S642 owe much to soft modes, where the harmonic estimate is poor.

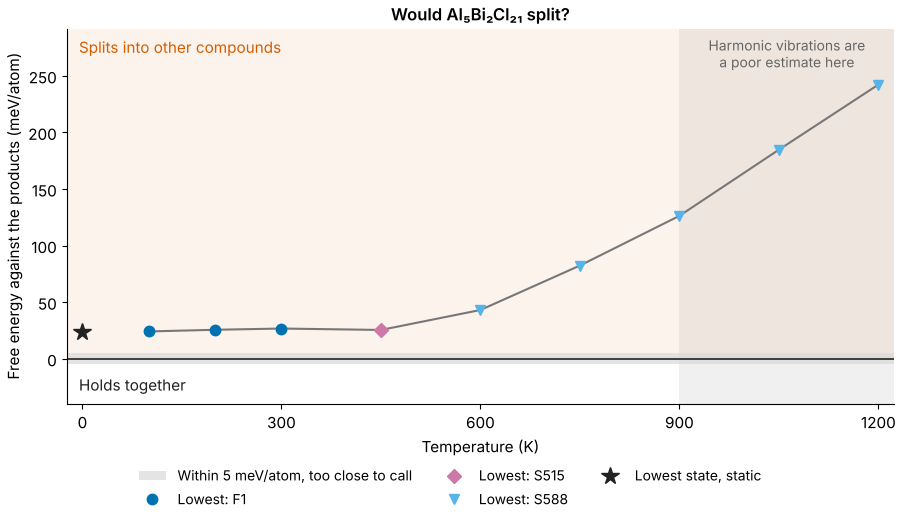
The free energy of the lowest polymorph against the lowest products at each temperature, in the learned potential with harmonic vibrations on both sides. It lies at +26.7 meV/atom at 300 K and +126.3 at 900 K. S515 and S588 owe much to soft modes, where the harmonic estimate is poor. The products are AlBiCl6 and AlCl3 at 300 K, and AlCl3 gas and BiCl3 gas at 900 K. They form no solid solutions, and nothing is allowed to melt.
